# Inelastic neutron scattering: K3TaNbRuO9, polymorph F1

The nominal charges in K3TaNbRuO9 are K +1, Ta +5, Nb +5, Ru +5 and O -2.

The phonons here are calculated in the learned interatomic potential that was used for the structure search.

A neutron that creates a phonon loses that phonon's energy, so the scattering at each momentum transfer Q maps the spectrum. For one mode of angular frequency ω and eigenvector e, the strength is |Σ b·exp(−Q·U·Q/2)·(Q·e)/√m|²·(n + 1)·ħ/(2ω). Σ runs over the primitive cell's N atoms, b is the natural element's coherent scattering length in pymatgen's table, U the atom's mean square displacement, m its mass and n the mode's occupation. The dynamical matrix is taken at Q with the atoms' positions in its phases, so e already holds the phase factor through which the atoms interfere. S(Q, E) is the sum of the strengths in an energy bin, averaged over the directions of Q, and divided by N and by the bin's width. Modes under 0.1 THz are left out.

Polymorph F1 is an ensemble of orderings. This covers ordering S67 (P1, 60 atoms) and ordering F1-11 (P1, 45 atoms), which stand for 50% and 50% of its weight at 300 K, each for itself and for any uncalculated orderings that are assigned to it.

## Ordering S67

The phonons are the learned potential's, from a supercell of 3240 atoms. In each of 40 shells of Q, 0.25 1/Å thick, 100 vectors were drawn at random. The table gives S(Q, E) in thousandths of fm² per meV and atom, averaged over ranges of Q in 1/Å. Empty rows are skipped. Below the optical modes the scattering comes from few of the vectors, and is the least sure. Warming fills the low modes, but its thermal factor also weakens every one-phonon line, so the warm spectrum can lie under the cold one at high energies.

| Energy (meV) | 20 K, Q 0 to 2 | 20 K, Q 2 to 4 | 20 K, Q 4 to 6 | 20 K, Q 6 to 8 | 20 K, Q 8 to 10 | 300 K, Q 2 to 10 |
| --- | --- | --- | --- | --- | --- | --- |
| 0.0 to 2.6 | 0.0 | 0.0 | 10.4 | 0.4 | 2.3 | 34.4 |
| 2.6 to 5.2 | 0.3 | 2.5 | 3.9 | 8.2 | 9.8 | 30.9 |
| 5.2 to 7.8 | 0.8 | 4.7 | 14.4 | 26.9 | 35.9 | 72.7 |
| 7.8 to 10.4 | 0.6 | 6.0 | 12.9 | 28.0 | 32.5 | 56.9 |
| 10.4 to 13.1 | 0.6 | 5.8 | 12.0 | 28.8 | 42.1 | 51.2 |
| 13.1 to 15.7 | 0.6 | 6.2 | 14.8 | 31.4 | 37.1 | 44.7 |
| 15.7 to 18.3 | 0.4 | 6.0 | 16.1 | 31.6 | 36.2 | 39.3 |
| 18.3 to 20.9 | 0.9 | 16.6 | 46.3 | 86.1 | 125.8 | 106.2 |
| 20.9 to 23.5 | 1.3 | 22.2 | 60.1 | 111.3 | 146.6 | 122.7 |
| 23.5 to 26.1 | 1.4 | 17.6 | 43.2 | 85.2 | 118.0 | 90.1 |
| 26.1 to 28.7 | 1.9 | 20.5 | 51.8 | 102.8 | 142.5 | 103.3 |
| 28.7 to 31.3 | 1.7 | 19.0 | 48.8 | 81.5 | 124.6 | 85.2 |
| 31.3 to 33.9 | 1.2 | 15.3 | 39.4 | 69.4 | 101.1 | 67.1 |
| 33.9 to 36.5 | 0.8 | 11.5 | 27.9 | 51.3 | 79.4 | 48.8 |
| 36.5 to 39.2 | 0.6 | 10.1 | 25.5 | 43.4 | 67.2 | 40.7 |
| 39.2 to 41.8 | 2.0 | 17.1 | 40.5 | 74.0 | 105.1 | 63.8 |
| 41.8 to 44.4 | 1.6 | 10.8 | 27.5 | 48.1 | 76.2 | 42.9 |
| 44.4 to 47.0 | 1.5 | 7.7 | 20.3 | 41.3 | 64.1 | 34.3 |
| 47.0 to 49.6 | 1.7 | 7.7 | 21.9 | 37.8 | 69.1 | 34.4 |
| 49.6 to 52.2 | 2.2 | 9.0 | 25.0 | 42.3 | 68.6 | 35.9 |
| 52.2 to 54.8 | 2.0 | 8.9 | 22.9 | 39.0 | 52.6 | 30.4 |
| 54.8 to 57.4 | 1.9 | 8.3 | 22.1 | 41.5 | 64.5 | 33.0 |
| 57.4 to 60.0 | 0.4 | 2.5 | 6.0 | 10.9 | 17.7 | 9.0 |
| 60.0 to 62.6 | 0.8 | 4.1 | 9.6 | 19.5 | 28.7 | 15.0 |
| 62.6 to 65.3 | 1.1 | 6.5 | 16.2 | 29.6 | 45.3 | 23.5 |
| 65.3 to 67.9 | 0.9 | 6.9 | 18.0 | 32.0 | 47.0 | 24.9 |
| 67.9 to 70.5 | 0.6 | 6.0 | 16.0 | 28.7 | 38.9 | 21.4 |
| 70.5 to 73.1 | 0.3 | 4.3 | 12.0 | 21.1 | 33.9 | 16.9 |
| 73.1 to 75.7 | 0.0 | 0.3 | 0.7 | 1.7 | 1.7 | 1.1 |
| 75.7 to 78.3 | 0.0 | 0.0 | 0.1 | 0.4 | 0.1 | 0.2 |
| 78.3 to 80.9 | 0.0 | 0.1 | 0.3 | 0.5 | 0.7 | 0.4 |
| 80.9 to 83.5 | 0.1 | 0.5 | 0.9 | 1.8 | 3.3 | 1.5 |
| 83.5 to 86.1 | 0.2 | 0.6 | 1.5 | 2.4 | 4.4 | 2.1 |
| 86.1 to 88.7 | 0.3 | 0.9 | 2.2 | 4.1 | 7.1 | 3.3 |
| 88.7 to 91.4 | 0.2 | 0.6 | 2.0 | 3.3 | 5.9 | 2.7 |
| 91.4 to 94.0 | 0.0 | 0.0 | 0.0 | 0.1 | 0.2 | 0.1 |
| 94.0 to 96.6 | 0.2 | 0.8 | 2.3 | 3.8 | 6.6 | 3.1 |
| 101.8 to 104.4 | 0.2 | 0.7 | 2.0 | 3.5 | 6.0 | 2.8 |
| 104.4 to 107.0 | 0.4 | 1.5 | 4.2 | 6.9 | 12.0 | 5.5 |
| 107.0 to 109.6 | 0.3 | 1.0 | 2.8 | 5.0 | 8.8 | 4.0 |
| 109.6 to 112.2 | 0.6 | 1.5 | 4.5 | 7.5 | 12.7 | 5.9 |
| 112.2 to 114.8 | 0.3 | 0.8 | 1.8 | 3.4 | 5.6 | 2.6 |
| 114.8 to 117.5 | 0.1 | 0.3 | 1.1 | 1.4 | 1.9 | 1.1 |

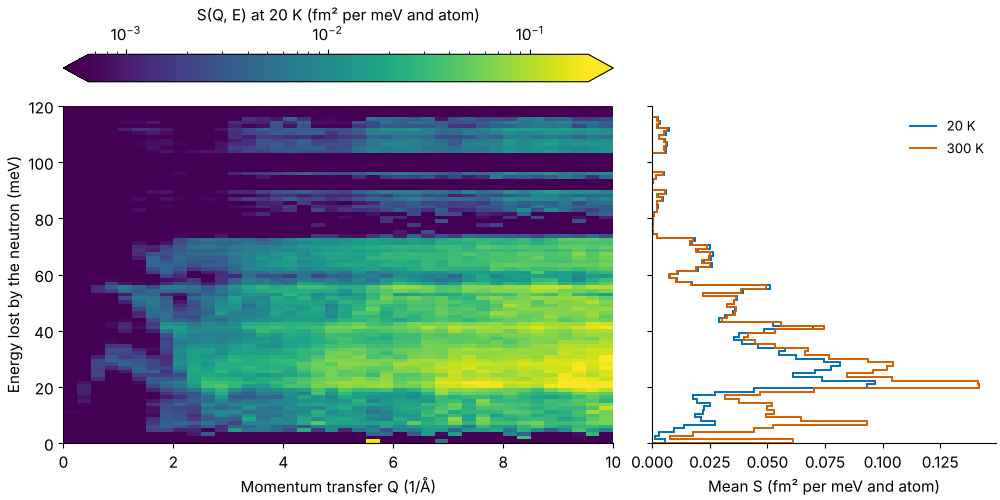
The coherent one-phonon scattering by a powder of ordering S67 at 20 K (left, on a logarithmic scale), and its mean over Q from 2 to 10 1/Å at two temperatures (right). The speckle comes from sampling 100 vectors in each shell of Q.

These are the peaks of the mean spectrum at 20 K. A peak is a bin, 1.31 meV wide, that stands over three combined standard errors above the dip between it and any higher one. The search starts after the first bin that lies wholly above 0.1 THz, and at most the ten highest are listed.

| Energy (meV) | THz | S (fm² per meV and atom) | Standard error of S over ten batches of directions |
| --- | --- | --- | --- |
| 7.2 | 1.74 | 0.0273 | ±0.0023 |
| 13.7 | 3.31 | 0.0253 | ±0.0012 |
| 21.5 | 5.21 | 0.0965 | ±0.0021 |
| 28.1 | 6.78 | 0.0814 | ±0.0017 |
| 41.1 | 9.94 | 0.0697 | ±0.0018 |
| 51.6 | 12.46 | 0.0368 | ±0.0011 |
| 55.5 | 13.41 | 0.0510 | ±0.0008 |
| 67.2 | 16.25 | 0.0262 | ±0.0006 |
| 69.8 | 16.88 | 0.0250 | ±0.0005 |
| 111.6 | 26.98 | 0.0073 | ±0.0003 |

## Ordering F1-11

The phonons are the learned potential's, from a supercell of 3285 atoms. In each of 40 shells of Q, 0.25 1/Å thick, 100 vectors were drawn at random. The table gives S(Q, E) in thousandths of fm² per meV and atom, averaged over ranges of Q in 1/Å. Empty rows are skipped. Below the optical modes the scattering comes from few of the vectors, and is the least sure. Warming fills the low modes, but its thermal factor also weakens every one-phonon line, so the warm spectrum can lie under the cold one at high energies.

| Energy (meV) | 20 K, Q 0 to 2 | 20 K, Q 2 to 4 | 20 K, Q 4 to 6 | 20 K, Q 6 to 8 | 20 K, Q 8 to 10 | 300 K, Q 2 to 10 |
| --- | --- | --- | --- | --- | --- | --- |
| 0.0 to 2.6 | 0.0 | 0.0 | 0.0 | 0.0 | 1.0 | 1.6 |
| 2.6 to 5.2 | 0.1 | 1.1 | 2.6 | 9.7 | 3.6 | 21.8 |
| 5.2 to 7.8 | 0.7 | 6.7 | 19.4 | 46.0 | 47.1 | 108.5 |
| 7.8 to 10.4 | 1.0 | 5.4 | 15.8 | 37.5 | 43.0 | 72.9 |
| 10.4 to 13.0 | 0.5 | 4.7 | 10.9 | 22.5 | 34.0 | 42.1 |
| 13.0 to 15.6 | 0.6 | 6.6 | 16.0 | 34.3 | 51.6 | 53.7 |
| 15.6 to 18.2 | 0.5 | 7.6 | 20.5 | 38.4 | 58.6 | 54.8 |
| 18.2 to 20.8 | 0.8 | 15.6 | 47.0 | 82.1 | 122.3 | 103.8 |
| 20.8 to 23.4 | 1.3 | 21.8 | 55.9 | 106.2 | 149.7 | 120.1 |
| 23.4 to 26.0 | 1.3 | 18.3 | 46.3 | 87.6 | 122.0 | 93.7 |
| 26.0 to 28.6 | 1.7 | 21.7 | 51.8 | 104.7 | 150.4 | 106.9 |
| 28.6 to 31.2 | 1.6 | 18.0 | 46.1 | 82.4 | 128.0 | 85.3 |
| 31.2 to 33.8 | 1.2 | 13.6 | 36.8 | 68.8 | 95.4 | 63.9 |
| 33.8 to 36.4 | 1.0 | 12.3 | 30.7 | 57.1 | 83.6 | 52.8 |
| 36.4 to 39.0 | 0.8 | 11.0 | 23.7 | 45.0 | 72.3 | 42.1 |
| 39.0 to 41.6 | 1.7 | 16.9 | 35.5 | 60.2 | 98.7 | 56.9 |
| 41.6 to 44.2 | 1.8 | 13.4 | 31.5 | 56.7 | 89.4 | 50.4 |
| 44.2 to 46.8 | 1.2 | 6.6 | 19.1 | 34.6 | 55.7 | 29.8 |
| 46.8 to 49.4 | 1.8 | 8.5 | 25.8 | 43.4 | 65.6 | 36.3 |
| 49.4 to 52.0 | 2.2 | 8.9 | 27.0 | 40.9 | 65.3 | 35.3 |
| 52.0 to 54.6 | 1.9 | 7.6 | 17.6 | 34.2 | 47.2 | 26.1 |
| 54.6 to 57.2 | 2.0 | 8.2 | 23.1 | 41.9 | 64.0 | 33.1 |
| 57.2 to 59.8 | 0.4 | 2.0 | 5.8 | 10.0 | 16.0 | 8.2 |
| 59.8 to 62.4 | 0.8 | 3.5 | 11.0 | 19.7 | 26.9 | 14.8 |
| 62.4 to 65.0 | 1.2 | 7.2 | 17.8 | 31.9 | 50.9 | 25.9 |
| 65.0 to 67.6 | 0.9 | 6.2 | 16.1 | 27.2 | 41.4 | 21.8 |
| 67.6 to 70.2 | 0.6 | 6.4 | 15.3 | 28.0 | 40.8 | 21.6 |
| 70.2 to 72.8 | 0.3 | 4.2 | 10.4 | 21.0 | 29.8 | 15.5 |
| 72.8 to 75.4 | 0.1 | 2.0 | 5.0 | 9.8 | 14.3 | 7.3 |
| 75.4 to 78.0 | 0.0 | 0.1 | 0.2 | 0.2 | 0.4 | 0.2 |
| 78.0 to 80.6 | 0.0 | 0.2 | 0.2 | 0.5 | 0.6 | 0.3 |
| 80.6 to 83.2 | 0.1 | 0.4 | 0.5 | 1.7 | 2.2 | 1.1 |
| 83.2 to 85.8 | 0.2 | 0.7 | 2.2 | 3.7 | 6.5 | 3.1 |
| 85.8 to 88.4 | 0.3 | 1.1 | 3.1 | 5.3 | 8.8 | 4.2 |
| 88.4 to 91.0 | 0.4 | 1.1 | 3.4 | 6.2 | 9.7 | 4.7 |
| 101.4 to 104.0 | 0.1 | 0.4 | 1.1 | 2.1 | 3.2 | 1.5 |
| 104.0 to 106.6 | 0.3 | 1.0 | 3.3 | 5.5 | 8.8 | 4.2 |
| 106.6 to 109.2 | 0.5 | 1.4 | 4.3 | 6.9 | 10.5 | 5.2 |
| 109.2 to 111.8 | 0.6 | 1.5 | 5.3 | 8.3 | 13.5 | 6.5 |
| 111.8 to 114.4 | 0.3 | 0.7 | 1.5 | 3.2 | 4.4 | 2.2 |
| 114.4 to 117.0 | 0.1 | 0.3 | 0.8 | 1.5 | 2.2 | 1.1 |

These are the peaks of the mean spectrum at 20 K. A peak is a bin, 1.30 meV wide, that stands over three combined standard errors above the dip between it and any higher one. The search starts after the first bin that lies wholly above 0.1 THz, and at most the ten highest are listed.

| Energy (meV) | THz | S (fm² per meV and atom) | Standard error of S over ten batches of directions |
| --- | --- | --- | --- |
| 7.2 | 1.73 | 0.0375 | ±0.0033 |
| 21.5 | 5.19 | 0.0920 | ±0.0019 |
| 26.7 | 6.45 | 0.0833 | ±0.0025 |
| 42.3 | 10.22 | 0.0611 | ±0.0018 |
| 50.1 | 12.11 | 0.0369 | ±0.0013 |
| 55.3 | 13.36 | 0.0449 | ±0.0012 |
| 63.1 | 15.25 | 0.0295 | ±0.0012 |
| 87.8 | 21.23 | 0.0051 | ±0.0002 |
| 90.4 | 21.85 | 0.0074 | ±0.0002 |
| 111.2 | 26.89 | 0.0073 | ±0.0003 |

## Limits

As a test, six supercells were drawn from the harmonic phonons' own distribution of displacements, with zero-point motion. This is the rms force that the harmonic constants miss in them, as a share of the whole, at the first of 100, 300 and 600 K where it passes 40%. The test's supercell is smaller than the phonons', and has harmonic constants of its own. A large share need not shift an element's mean frequency much.

| T (K) | All atoms of ordering S67 | O | K | Nb | Ru | Ta |
| --- | --- | --- | --- | --- | --- | --- |
| 300 | 37% | 32% | 19% | 50% | 35% | 48% |
| 600 | 54% | 50% | 27% | 69% | 50% | 60% |

| T (K) | All atoms of ordering F1-11 | O | K | Nb | Ru | Ta |
| --- | --- | --- | --- | --- | --- | --- |
| 300 | 38% | 34% | 19% | 52% | 36% | 50% |
| 600 | 54% | 50% | 28% | 65% | 48% | 66% |

The bars cover the sampling alone. Incoherent scattering, absorption, scattering by several phonons and the modes' widths are left out, as is which Q and E an instrument can reach. In ordering S67 54% of the rms force at 600 K isn't harmonic, so its values at that temperature and above are rough. For Nb in ordering S67 50% of the rms force isn't harmonic at 300 K, so that element's motion is rough from there. In ordering F1-11 54% of the rms force at 600 K isn't harmonic, so its values at that temperature and above are rough. For Nb in ordering F1-11 52% of the rms force isn't harmonic at 300 K, so that element's motion is rough from there. No separate long-range electric term is added to the phonons, so the splitting of longitudinal from transverse optical modes is missing at Γ and rough near it. The potential has no spins, and magnetic scattering is left out.
